# Raman spectra of a single crystal: Cs5NaSb2O8, polymorph F1

The nominal charges in Cs5NaSb2O8 are Cs +1, Na +1, Sb +5 and O -2.

The state of this polymorph that was run is F1-4.

The modes are from r²SCAN+rVV10, and the response to a field from r²SCAN, in our DFT code. The log of the vibrations tells of the occupations.

A single crystal shows a mode's Raman tensor entry by entry. With the laser polarised along i and the analyser along j, a line's area goes as the square of the entry ij, summed over a degenerate mode's partners, times (ν₀ − ν)⁴ (n + 1)/ν, as in a powder. The tensors are those calculated for the Raman spectrum, in the Cartesian axes of the relaxed cell, and are printed in its log.

The largest area is that of the mode at 751 cm⁻¹ (Ag) in the geometry zz, where the squared entry is 31.5796 Å⁴/amu. With that as 100, at 532 nm and 300 K, the areas are:

| cm⁻¹ | Symmetry | xx | yy | zz | yz | xz | xy |
| --- | --- | --- | --- | --- | --- | --- | --- |
| 24.9 | Ag | 0.0 | 0.0 | 0.0 | 1.9 | 1.5 | 0.0 |
| 25.1 | Ag | 0.0 | 0.0 | 0.1 | 1.5 | 1.8 | 0.0 |
| 43.7 | Ag | 0.0 | 0.0 | 0.0 | 0.3 | 0.1 | 0.0 |
| 44.0 | Ag | 0.0 | 0.0 | 0.0 | 0.1 | 0.3 | 0.0 |
| 45.3 | Ag | 0.0 | 0.0 | 0.0 | 0.0 | 0.0 | 0.0 |
| 48.7 | Ag | 0.0 | 0.0 | 0.0 | 5.3 | 2.2 | 0.0 |
| 48.7 | Ag | 0.0 | 0.0 | 0.0 | 2.2 | 5.3 | 0.0 |
| 52.5 | Ag | 0.0 | 0.0 | 0.0 | 0.0 | 0.0 | 14.0 |
| 52.6 | Ag | 0.0 | 0.0 | 0.0 | 0.0 | 0.0 | 0.0 |
| 60.8 | Ag | 0.0 | 0.0 | 0.0 | 2.6 | 1.1 | 1.7 |
| 60.9 | Ag | 0.0 | 0.0 | 0.0 | 1.3 | 3.5 | 0.0 |
| 61.0 | Ag | 0.0 | 0.0 | 0.0 | 1.0 | 0.3 | 4.7 |
| 61.8 | Ag | 2.1 | 2.1 | 0.0 | 0.0 | 0.1 | 0.0 |
| 66.2 | Ag | 0.0 | 0.0 | 1.2 | 0.0 | 0.0 | 0.0 |
| 76.5 | Ag | 0.0 | 0.0 | 0.0 | 0.1 | 0.1 | 0.0 |
| 76.6 | Ag | 0.0 | 0.0 | 0.0 | 0.1 | 0.1 | 0.0 |
| 83.6 | Ag | 0.0 | 0.0 | 0.0 | 0.0 | 0.0 | 0.0 |
| 91.6 | Ag | 0.0 | 0.0 | 0.0 | 0.0 | 0.0 | 0.1 |
| 92.4 | Ag | 0.0 | 0.0 | 0.0 | 0.0 | 0.0 | 2.1 |
| 96.4 | Ag | 0.0 | 0.0 | 0.0 | 0.3 | 1.8 | 0.0 |
| 96.4 | Ag | 0.0 | 0.0 | 0.0 | 1.9 | 0.3 | 0.0 |
| 99.7 | Ag | 1.9 | 1.9 | 0.0 | 0.0 | 0.0 | 0.0 |
| 109.8 | Ag | 0.0 | 0.0 | 0.0 | 0.0 | 0.0 | 0.0 |
| 109.9 | Ag | 0.0 | 0.0 | 0.0 | 0.0 | 0.0 | 0.0 |
| 118.1 | Ag | 4.3 | 4.3 | 0.1 | 0.0 | 0.0 | 0.0 |
| 118.2 | Ag | 0.0 | 0.0 | 0.0 | 0.0 | 0.0 | 0.0 |
| 126.2 | Ag | 1.0 | 1.0 | 0.0 | 0.0 | 0.0 | 0.0 |
| 203.9 | Ag | 0.0 | 0.0 | 0.0 | 0.0 | 0.0 | 1.0 |
| 226.6 | Ag | 0.0 | 0.0 | 0.0 | 0.7 | 0.7 | 0.0 |
| 226.7 | Ag | 0.0 | 0.0 | 0.0 | 0.7 | 0.7 | 0.0 |
| 230.3 | Ag | 0.0 | 0.0 | 0.0 | 13.6 | 13.0 | 0.0 |
| 230.4 | Ag | 0.0 | 0.0 | 0.0 | 13.0 | 13.7 | 0.0 |
| 258.7 | Ag | 0.0 | 0.0 | 0.0 | 0.0 | 0.0 | 0.0 |
| 259.0 | Ag | 0.0 | 0.0 | 0.0 | 0.0 | 0.0 | 13.4 |
| 263.8 | Ag | 1.4 | 1.4 | 48.2 | 0.0 | 0.0 | 0.0 |
| 289.3 | Ag | 0.0 | 0.0 | 0.0 | 0.0 | 0.0 | 3.1 |
| 299.9 | Ag | 22.1 | 22.1 | 0.0 | 0.0 | 0.0 | 0.0 |
| 304.2 | Ag | 0.0 | 0.0 | 0.0 | 0.6 | 1.0 | 0.0 |
| 304.3 | Ag | 0.0 | 0.0 | 0.0 | 1.0 | 0.6 | 0.0 |
| 312.4 | Ag | 0.1 | 0.1 | 11.6 | 0.0 | 0.0 | 0.0 |
| 707.7 | Ag | 0.0 | 0.0 | 0.0 | 0.0 | 0.0 | 0.0 |
| 718.4 | Ag | 34.0 | 34.3 | 0.0 | 0.0 | 0.0 | 0.0 |
| 722.2 | Ag | 0.0 | 0.0 | 0.0 | 0.0 | 0.0 | 2.9 |
| 726.8 | Ag | 74.0 | 73.8 | 7.7 | 0.0 | 0.0 | 0.0 |
| 728.9 | Ag | 0.4 | 0.4 | 0.3 | 2.2 | 2.3 | 0.0 |
| 729.1 | Ag | 0.0 | 0.0 | 0.0 | 2.3 | 2.2 | 0.0 |
| 738.8 | Ag | 0.0 | 0.0 | 0.0 | 0.0 | 0.0 | 0.0 |
| 750.9 | Ag | 20.1 | 20.1 | 100.0 | 0.0 | 0.0 | 0.0 |

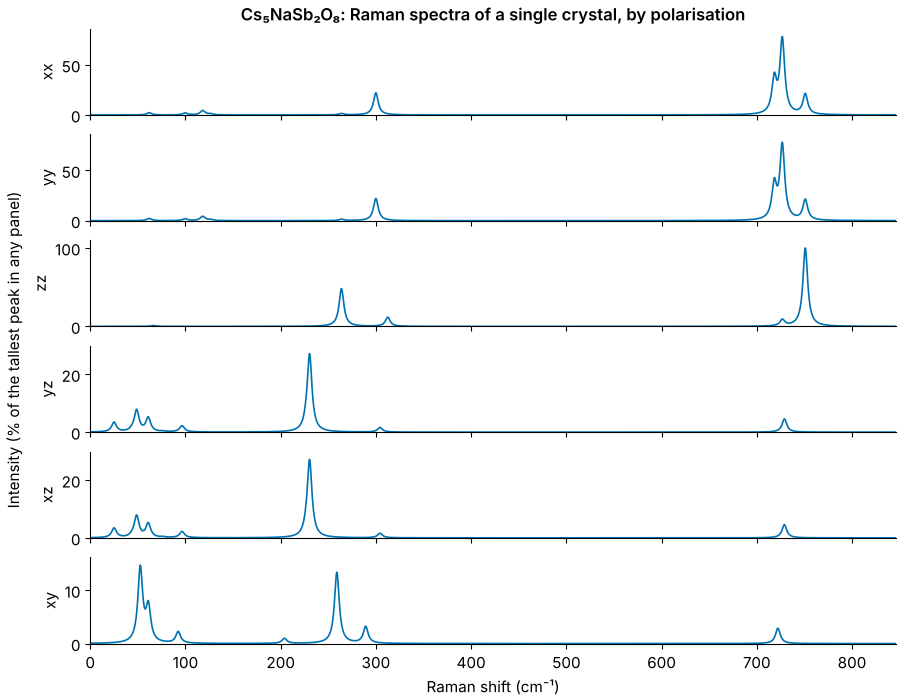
The Raman spectra of a single crystal of polymorph F1 of Cs5NaSb2O8 at 532 nm and 300 K, with resonance left out. Each panel's two letters are the Cartesian axes along which the incoming and the scattered light are polarised, and each has its own scale. Lines are drawn 6 cm⁻¹ wide.
